# Compression and biaxial strain: Zn4Cu5Si2, polymorph F1

Zn4Cu5Si2 is treated as an alloy, with no charges.

## Compression and biaxial strain of Zn4Cu5Si2, polymorph F1

The elastic constants hold for small strains. These calculations go further, to see how the crystal stiffens under pressure, which of its bonds give way, and what it would cost to hold it to a substrate.

The values are for this polymorph's structure F1-1.

### The set-up

The settings and the unstrained structure are those of the elastic constants: VASP with plane waves up to 600 eV and r²SCAN+rVV10, in a cell of 22 atoms with a 8×7×5 k-mesh. In this calculation the cell at rest has no gap, so every cell's levels are filled by linear tetrahedra, whether or not its distortion opens one. There is no spin polarisation or spin–orbit coupling. Normal stresses first have the finite basis's offset taken off, which the strained cells put at 0.581 GPa, with tension positive, times the unstrained volume over the cell's own. The unstrained cell keeps a stress of 0.142 0.167 0.052 0.000 0.005 0.000 GPa, with tension positive and in the order xx, yy, zz, yz, xz, xy. All pressures, stresses and energies here are counted from the unstrained cell's. A relaxation starts from a guess in the open learned potential PET-OMat, as far as that stays near the start, and DFT takes it to forces under 10 meV/Å, or 20 after eight points. One that doesn't get there may end by repeating its best geometry. For each point the listings have VASP's last cycle, its energy in eV and its stress, and then the largest force. The stress is in kbar, in the order xx, yy, zz, xy, yz, zx, and is positive in compression, so a tenth of the mean of the first three is a pressure in GPa. The unstrained cell's last point was:

```
DAV:  14    -0.209251321157E+03    0.26703E-08   -0.13113E-09 12408   0.465E-04
   1 F= -.20925132E+03 E0= -.20925132E+03  d E =0.000000E+00
  in kB      -7.23444    -7.47647    -6.32731     0.00000    -0.00000    -0.04612
```

### Under pressure

At each pressure the cell and the atoms relax to the least enthalpy, E + PV. The cell keeps its atoms and whatever symmetry it has, so a transition that needs a larger or less symmetric one would not show. Space groups are those found within 0.01 Å.

At a target of -1.50 GPa the points were:

```
point 1
DAV:  14    -0.209230946149E+03   -0.22335E-06   -0.94719E-07 15008   0.235E-02
   1 F= -.20923095E+03 E0= -.20923095E+03  d E =0.000000E+00
  in kB     -22.34452   -23.10986   -21.29450     0.00000     0.00000    -0.16964
  largest force 17.7 meV/Å
point 2
DAV:  12    -0.209234385353E+03    0.68696E-06   -0.11513E-06 14560   0.185E-02
   1 F= -.20923439E+03 E0= -.20923439E+03  d E =0.000000E+00
  in kB     -21.73490   -21.79768   -20.93898     0.00000     0.00000     0.05035
  largest force 11.4 meV/Å
point 3
DAV:  12    -0.209233102697E+03    0.28464E-07   -0.41128E-07 13632   0.972E-03
   1 F= -.20923310E+03 E0= -.20923310E+03  d E =0.000000E+00
  in kB     -22.02461   -22.29249   -21.15672     0.00000     0.00000    -0.03321
  largest force 3.2 meV/Å
```

The last point's cell, positions and forces are:

```
  volume of cell :      282.20
      direct lattice vectors                 reciprocal lattice vectors
    -0.000000000 -5.616105049 -0.000000000     0.000000000 -0.178059347  0.000000000
    -5.910077926  0.000000000 -0.004834849    -0.169202564  0.000000000  0.000070111
    -0.003522905  0.000000000 -8.502025753     0.000096220  0.000000000 -0.117619067

 POSITION                                       TOTAL-FORCE (eV/Angst)
 -----------------------------------------------------------------------------------
     -4.45377     -2.80805     -2.77057         0.000001      0.000000      0.000094
     -1.32838      0.00000     -2.93694        -0.000378      0.000000      0.000405
     -4.58522      0.00000     -5.56992         0.000378      0.000000     -0.000405
     -1.45983     -2.80805     -5.73629        -0.000001      0.000000     -0.000094
     -2.80048     -4.19124     -1.70797         0.002604      0.000896     -0.000180
     -2.95680     -1.42483     -4.25343         0.000000     -0.000076     -0.000000
     -3.11313     -1.42487     -6.79890        -0.002604     -0.000896      0.000180
     -5.82824     -1.41992     -7.14876         0.001742     -0.001015      0.000504
     -0.08536     -4.19619     -1.35810        -0.001742      0.001015     -0.000504
     -0.08536     -1.41992     -1.35810        -0.001742     -0.001015     -0.000504
     -2.80048     -1.42487     -1.70797         0.002604     -0.000896     -0.000180
     -5.82824     -4.19619     -7.14876         0.001742      0.001015      0.000504
     -3.11313     -4.19124     -6.79890        -0.002604      0.000896      0.000180
     -2.95680     -4.19128     -4.25343         0.000000      0.000076      0.000000
     -4.86503     -2.80805     -5.28051        -0.001504      0.000000      0.001519
     -1.26463      0.00000     -5.53235        -0.002180      0.000000     -0.002360
     -1.04857     -2.80805     -3.22635         0.001504      0.000000     -0.001519
     -4.64897      0.00000     -2.97451         0.002180      0.000000      0.002360
     -1.64425     -2.80805     -8.40904         0.000124      0.000000      0.000659
     -4.27517      0.00000     -0.09030        -0.000543      0.000000     -0.000157
     -4.26935     -2.80805     -0.09782        -0.000124      0.000000     -0.000659
     -1.63843      0.00000     -8.41656         0.000543      0.000000      0.000157
 -----------------------------------------------------------------------------------
    total drift:                               -0.000000      0.000000      0.000000
```

At a target of 1.50 GPa the points were:

```
point 1
DAV:  12    -0.209238544752E+03    0.62110E-06   -0.22112E-06 16392   0.413E-02
   1 F= -.20923854E+03 E0= -.20923854E+03  d E =0.000000E+00
  in kB       7.36944     7.89541     8.45093     0.00000     0.00000     0.15209
  largest force 16.3 meV/Å
point 2
DAV:  13    -0.209240179169E+03   -0.68412E-07   -0.70563E-07 14160   0.167E-02
   1 F= -.20924018E+03 E0= -.20924018E+03  d E =0.000000E+00
  in kB       7.64889     7.08750     8.34801     0.00000     0.00000    -0.18308
  largest force 15.7 meV/Å
point 3
DAV:  10    -0.209239717935E+03    0.10924E-05   -0.11573E-06 14472   0.213E-02
   1 F= -.20923972E+03 E0= -.20923972E+03  d E =0.000000E+00
  in kB       7.55457     7.30932     8.40424     0.00000     0.00000    -0.07457
  largest force 3.4 meV/Å
```

The last point's cell, positions and forces are:

```
  volume of cell :      275.83
      direct lattice vectors                 reciprocal lattice vectors
     0.000000000 -5.546543143  0.000000000     0.000000000 -0.180292477  0.000000000
    -5.878873907  0.000000000 -0.007386003    -0.170100786  0.000000000  0.000144959
    -0.007208804  0.000000000 -8.459093101     0.000148522  0.000000000 -0.118216109

 POSITION                                       TOTAL-FORCE (eV/Angst)
 -----------------------------------------------------------------------------------
     -4.42959     -2.77327     -2.75435        -0.000022      0.000000      0.000851
     -1.30519      0.00000     -2.94088        -0.000140      0.000000     -0.000131
     -4.58090      0.00000     -5.52560         0.000140      0.000000      0.000131
     -1.45650     -2.77327     -5.71213         0.000022     -0.000000     -0.000851
     -2.77171     -4.14068     -1.70271        -0.003032     -0.001480     -0.000544
     -2.94304     -1.40707     -4.23324        -0.000000      0.001354      0.000000
     -3.11437     -1.40586     -6.76377         0.003032      0.001480      0.000544
     -5.79490     -1.40330     -7.11824        -0.001466      0.000569      0.000348
     -0.09118     -4.14324     -1.34824         0.001466     -0.000569     -0.000348
     -0.09118     -1.40330     -1.34824         0.001466      0.000569     -0.000348
     -2.77171     -1.40586     -1.70271        -0.003032      0.001480     -0.000544
     -5.79490     -4.14324     -7.11824        -0.001466     -0.000569      0.000348
     -3.11437     -4.14068     -6.76377         0.003032     -0.001480      0.000544
     -2.94304     -4.13947     -4.23324        -0.000000     -0.001354      0.000000
     -4.85221     -2.77327     -5.24465        -0.001287     -0.000000      0.000015
     -1.27004      0.00000     -5.51788         0.001810      0.000000      0.001537
     -1.03388     -2.77327     -3.22183         0.001287     -0.000000     -0.000015
     -4.61604      0.00000     -2.94860        -0.001810     -0.000000     -0.001537
     -1.64407     -2.77327     -8.35922         0.001033      0.000000      0.000590
     -4.24938      0.00000     -0.10185        -0.000395     -0.000000      0.000694
     -4.24201     -2.77327     -0.10726        -0.001033     -0.000000     -0.000590
     -1.63671      0.00000     -8.36463         0.000395      0.000000     -0.000694
 -----------------------------------------------------------------------------------
    total drift:                               -0.000000      0.000000     -0.000000
```

At a target of 4.00 GPa the points were:

```
point 1
DAV:  15    -0.209155749118E+03   -0.23892E-06   -0.64345E-07 14856   0.113E-02
   1 F= -.20915575E+03 E0= -.20915575E+03  d E =0.000000E+00
  in kB      31.20330    32.97706    32.76247     0.00000     0.00000     0.36926
  largest force 41.1 meV/Å
point 2
DAV:  13    -0.209165009194E+03   -0.44856E-06   -0.83667E-07 14616   0.256E-02
   1 F= -.20916501E+03 E0= -.20916501E+03  d E =0.000000E+00
  in kB      32.80384    31.92936    33.33866     0.00000     0.00000    -0.12451
  largest force 36.8 meV/Å
point 3
DAV:  11    -0.209162429366E+03    0.10158E-05   -0.90920E-07 14376   0.102E-02
   1 F= -.20916243E+03 E0= -.20916243E+03  d E =0.000000E+00
  in kB      32.73122    32.44070    33.59322     0.00000     0.00000    -0.11504
  largest force 3.9 meV/Å
```

The last point's cell, positions and forces are:

```
  volume of cell :      271.05
      direct lattice vectors                 reciprocal lattice vectors
     0.000000000 -5.494612098 -0.000000000     0.000000000 -0.181996469  0.000000000
    -5.853937705 -0.000000000 -0.009659529    -0.170825537 -0.000000000  0.000212534
    -0.010484280 -0.000000000 -8.426804237     0.000195815  0.000000000 -0.118669192

 POSITION                                       TOTAL-FORCE (eV/Angst)
 -----------------------------------------------------------------------------------
     -4.41122     -2.74731     -2.74294         0.000392     -0.000000      0.001534
     -1.28728     -0.00000     -2.94407        -0.002287      0.000000      0.000768
     -4.57715     -0.00000     -5.49239         0.002287      0.000000     -0.000768
     -1.45320     -2.74731     -5.69352        -0.000392      0.000000     -0.001534
     -2.75081     -4.10312     -1.70003        -0.001028     -0.000533      0.000724
     -2.93221     -1.39359     -4.21823        -0.000000     -0.002142      0.000000
     -3.11361     -1.39149     -6.73643         0.001028      0.000533     -0.000724
     -5.76989     -1.39054     -7.09583         0.000763     -0.000488     -0.000925
     -0.09453     -4.10407     -1.34063        -0.000763      0.000488      0.000925
     -0.09453     -1.39054     -1.34063        -0.000763     -0.000488      0.000925
     -2.75081     -1.39149     -1.70003        -0.001028      0.000533      0.000724
     -5.76989     -4.10407     -7.09583         0.000763      0.000488     -0.000925
     -3.11361     -4.10312     -6.73643         0.001028     -0.000533     -0.000724
     -2.93221     -4.10102     -4.21823        -0.000000      0.002142      0.000000
     -4.84048     -2.74731     -5.21905        -0.000855     -0.000000      0.001887
     -1.27292     -0.00000     -5.50579         0.003708     -0.000000     -0.001213
     -1.02394     -2.74731     -3.21742         0.000855      0.000000     -0.001887
     -4.59150     -0.00000     -2.93067        -0.003708      0.000000      0.001213
     -1.64448     -2.74731     -8.32310         0.000473     -0.000000     -0.000013
     -4.22801     -0.00000     -0.10959        -0.000973      0.000000      0.001942
     -4.21994     -2.74731     -0.11336        -0.000473      0.000000      0.000013
     -1.63641     -0.00000     -8.32687         0.000973     -0.000000     -0.001942
 -----------------------------------------------------------------------------------
    total drift:                               -0.000000     -0.000000      0.000000
```

At a target of 7.00 GPa the points were:

```
point 1
DAV:  13    -0.208973821663E+03    0.71406E-06   -0.15055E-06 14960   0.324E-02
   1 F= -.20897382E+03 E0= -.20897382E+03  d E =0.000000E+00
  in kB      59.57918    62.94516    62.08614     0.00000     0.00000     0.44831
  largest force 70.7 meV/Å
point 2
DAV:  13    -0.208995837630E+03   -0.45278E-06   -0.13268E-06 14800   0.215E-02
   1 F= -.20899584E+03 E0= -.20899584E+03  d E =0.000000E+00
  in kB      62.65104    61.66158    63.01609     0.00000     0.00000     0.07512
  largest force 62.5 meV/Å
point 3
DAV:  12    -0.208989071384E+03    0.18228E-06   -0.79093E-07 14184   0.222E-02
   1 F= -.20898907E+03 E0= -.20898907E+03  d E =0.000000E+00
  in kB      62.33917    62.15764    63.19473     0.00000     0.00000    -0.11885
  largest force 5.9 meV/Å
```

The last point's cell, positions and forces are:

```
  volume of cell :      265.83
      direct lattice vectors                 reciprocal lattice vectors
    -0.000000000 -5.436556025  0.000000000     0.000000000 -0.183939979  0.000000000
    -5.826508092  0.000000000 -0.012832639    -0.171630062  0.000000000  0.000307599
    -0.015040672  0.000000000 -8.392190900     0.000262442 -0.000000000 -0.119158866

 POSITION                                       TOTAL-FORCE (eV/Angst)
 -----------------------------------------------------------------------------------
     -4.38979     -2.71828     -2.72952         0.000739     -0.000000      0.001081
     -1.26473      0.00000     -2.95216        -0.004867     -0.000000      0.003266
     -4.57682      0.00000     -5.45287         0.004867     -0.000000     -0.003266
     -1.45176     -2.71828     -5.67551        -0.000739     -0.000000     -0.001081
     -2.72385     -4.06047     -1.69831        -0.001486     -0.002043      0.000569
     -2.92077     -1.37938     -4.20251        -0.000000     -0.001699     -0.000000
     -3.11770     -1.37608     -6.70672         0.001486      0.002043     -0.000569
     -5.74188     -1.37603     -7.07274         0.001586     -0.000481     -0.001724
     -0.09967     -4.06052     -1.33228        -0.001586      0.000481      0.001724
     -0.09967     -1.37603     -1.33228        -0.001586     -0.000481      0.001724
     -2.72385     -1.37608     -1.69831        -0.001486      0.002043      0.000569
     -5.74188     -4.06052     -7.07274         0.001586      0.000481     -0.001724
     -3.11770     -4.06047     -6.70672         0.001486     -0.002043     -0.000569
     -2.92077     -4.05718     -4.20251        -0.000000      0.001699     -0.000000
     -4.83078     -2.71828     -5.18981         0.003104     -0.000000     -0.000400
     -1.28091      0.00000     -5.49808         0.001628     -0.000000     -0.000642
     -1.01077     -2.71828     -3.21522        -0.003104     -0.000000      0.000400
     -4.56064      0.00000     -2.90695        -0.001628     -0.000000      0.000642
     -1.64598     -2.71828     -8.28297         0.001531     -0.000000      0.000123
     -4.20347      0.00000     -0.12106        -0.001908     -0.000000      0.001475
     -4.19557     -2.71828     -0.12205        -0.001531     -0.000000     -0.000123
     -1.63807      0.00000     -8.28397         0.001908     -0.000000     -0.001475
 -----------------------------------------------------------------------------------
    total drift:                                0.000000     -0.000000      0.000000
```

At a target of 10.00 GPa the points were:

```
point 1
DAV:  15    -0.208724047357E+03   -0.76314E-07   -0.52753E-07 14800   0.121E-02
   1 F= -.20872405E+03 E0= -.20872405E+03  d E =0.000000E+00
  in kB      88.60989    92.89138    91.90161     0.00000     0.00000     0.65117
  largest force 92.1 meV/Å
point 2
DAV:  13    -0.208748072298E+03   -0.42693E-06   -0.97143E-07 14648   0.187E-02
   1 F= -.20874807E+03 E0= -.20874807E+03  d E =0.000000E+00
  in kB      91.50792    91.97949    92.48067     0.00000     0.00000    -0.46087
  largest force 35.7 meV/Å
point 3
DAV:  10    -0.208744786831E+03    0.60883E-06   -0.60516E-07 14304   0.261E-02
   1 F= -.20874479E+03 E0= -.20874479E+03  d E =0.000000E+00
  in kB      92.41478    92.17071    93.22848     0.00000     0.00000    -0.10014
  largest force 7.4 meV/Å
```

The last point's cell, positions and forces are:

```
  volume of cell :      261.13
      direct lattice vectors                 reciprocal lattice vectors
    -0.000000000 -5.385181768  0.000000000     0.000000000 -0.185694753  0.000000000
    -5.800407421  0.000000000 -0.016162607    -0.172402821  0.000000000  0.000408580
    -0.019812535  0.000000000 -8.360016201     0.000333310 -0.000000000 -0.119617783

 POSITION                                       TOTAL-FORCE (eV/Angst)
 -----------------------------------------------------------------------------------
     -4.36917     -2.69259     -2.71747        -0.000395      0.000000     -0.000415
     -1.24331      0.00000     -2.95948         0.002194      0.000000     -0.003770
     -4.57691      0.00000     -5.41669        -0.002194      0.000000      0.003770
     -1.45105     -2.69259     -5.65871         0.000395      0.000000      0.000415
     -2.69846     -4.02306     -1.69695         0.000021      0.000279     -0.000048
     -2.91011     -1.36618     -4.18809         0.000000     -0.001818     -0.000000
     -3.12176     -1.36212     -6.67923        -0.000021     -0.000279      0.000048
     -5.71549     -1.36310     -7.05163        -0.000298      0.000662     -0.000244
     -0.10473     -4.02208     -1.32455         0.000298     -0.000662      0.000244
     -0.10473     -1.36310     -1.32455         0.000298      0.000662      0.000244
     -2.69846     -1.36212     -1.69695         0.000021     -0.000279     -0.000048
     -5.71549     -4.02208     -7.05163        -0.000298     -0.000662     -0.000244
     -3.12176     -4.02306     -6.67923        -0.000021      0.000279      0.000048
     -2.91011     -4.01900     -4.18809         0.000000      0.001818     -0.000000
     -4.82107     -2.69259     -5.16391         0.002241      0.000000     -0.000715
     -1.29043      0.00000     -5.49197         0.005360      0.000000      0.005074
     -0.99915     -2.69259     -3.21227        -0.002241      0.000000      0.000715
     -4.52979      0.00000     -2.88421        -0.005360      0.000000     -0.005074
     -1.64725     -2.69259     -8.24521         0.000484      0.000000      0.000088
     -4.18063      0.00000     -0.13262        -0.000909      0.000000      0.003494
     -4.17297     -2.69259     -0.13097        -0.000484      0.000000     -0.000088
     -1.63959      0.00000     -8.24356         0.000909      0.000000     -0.003494
 -----------------------------------------------------------------------------------
    total drift:                                0.000000     -0.000000     -0.000000
```

Together, the points are:

| pressure (GPa) | volume (Å³/atom) | energy (meV/atom) | a, b, c (Å) | space group | Cu–Cu (Å) | Cu–Si (Å) | Cu–Zn (Å) | Si–Zn (Å) | Zn–Zn (Å) |
| --- | --- | --- | --- | --- | --- | --- | --- | --- | --- |
| -1.488 | 12.827 | 0.83 | 5.9101, 5.6161, 8.5020 | P2/m | 2.7337 | 2.4689 | 2.5755 | 2.6970 | 2.8067 |
| 0.000 | 12.678 | 0.00 | 5.8946, 5.5799, 8.4799 | P2/m | 2.7186 | 2.4616 | 2.5665 | 2.6828 | 2.7886 |
| 1.483 | 12.538 | 0.53 | 5.8789, 5.5465, 8.4591 | P2/m | 2.7049 | 2.4546 | 2.5579 | 2.6697 | 2.7730 |
| 4.010 | 12.320 | 4.04 | 5.8539, 5.4946, 8.4268 | P2/m | 2.6835 | 2.4437 | 2.5445 | 2.6490 | 2.7481 |
| 6.986 | 12.083 | 11.92 | 5.8265, 5.4366, 8.3922 | P2/m | 2.6586 | 2.4325 | 2.5301 | 2.6259 | 2.7180 |
| 10.001 | 11.870 | 23.02 | 5.8004, 5.3852, 8.3600 | P2/m | 2.6361 | 2.4225 | 2.5168 | 2.6055 | 2.6906 |

By 10.00 GPa the crystal's lengths have changed by -2.17% on average, and its mean bond lengths by -3.03% for Cu–Cu, -1.59% for Cu–Si, -1.94% for Cu–Zn, -2.88% for Si–Zn and -3.51% for Zn–Zn. The columns of bonds follow the same pairs of atoms at every pressure, those that at rest are within 1.2 times an atom's nearest distance and under 1 Å longer than the sum of the covalent radii.

The Birch–Murnaghan equation of third order is P = (3K/2)(x⁷ − x⁵)[1 + (3/4)(K′ − 4)(x² − 1)], with x = (V₀/V)^(1/3). With V₀ held at 12.678 Å³/atom, a fit to 6 points gives K = 130.8 ± 0.6 GPa and K′ = 4.51 ± 0.16, where the error bars are the standard errors of the fit. It returns the pressures -1.489 0.000 1.492 3.991 7.003 9.996 GPa, and misses none by more than 0.019. The same equation fitted to the energies, with V₀ free, gives V₀ = 12.665 Å³/atom, K = 131.3 GPa and K′ = 4.47. A single crystal under pressure has the same stress everywhere, so K should equal Reuss's bound from the elastic tensor, which is 131.0 GPa.

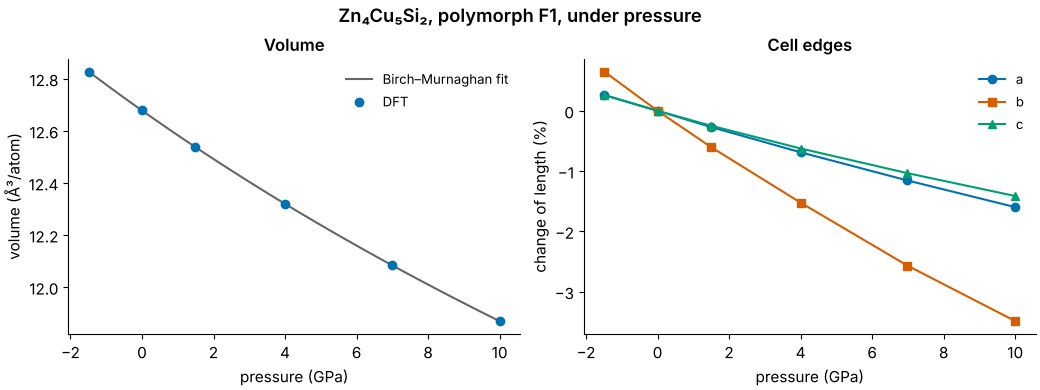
The volume of polymorph F1 against pressure (left), and the change in its cell's edges (right). That is the conventional P2/m cell of these runs, whose a, b and c at rest are 5.89, 5.58 and 8.48 Å. At 10.00 GPa the volume is 6.4% smaller than at rest.

### As a strained film

The (0 0 1) planes are the lattice's most widely spaced, with the normal (0.00, 0.00, 1.00), and are the one orientation tried for a film. That plane is stretched or squeezed equally in all directions, as a substrate would hold it, with a positive misfit for a stretch, while the atoms, the thickness and the tilt of the cell's third axis relax. The cell is bulk crystal, with no surface or interface.

At a misfit of -3.0% the points were:

```
point 1
DAV:  12    -0.209007315233E+03    0.10584E-05   -0.23189E-06 17080   0.383E-02
   1 F= -.20900732E+03 E0= -.20900732E+03  d E =0.000000E+00
  in kB      42.51422    38.63646    -6.24069     0.00000     0.00000    -1.35574
  largest force 74.2 meV/Å
point 2
DAV:  12    -0.209010736300E+03   -0.78055E-06   -0.10306E-06 14808   0.311E-02
   1 F= -.20901074E+03 E0= -.20901074E+03  d E =0.000000E+00
  in kB      37.97517    38.34971    -7.32737     0.00000     0.00000     0.37208
  largest force 22.2 meV/Å
point 3
DAV:  11    -0.209011094902E+03    0.10667E-05   -0.39188E-07 13776   0.172E-02
   1 F= -.20901109E+03 E0= -.20901109E+03  d E =0.000000E+00
  in kB      39.21009    39.03524    -6.11790     0.00000     0.00000     0.00996
  largest force 6.3 meV/Å
```

The last point's cell, positions and forces are:

```
  volume of cell :      272.42
      direct lattice vectors                 reciprocal lattice vectors
     0.000000000 -5.412470200  0.000000000     0.000000000 -0.184758523  0.000000000
    -5.717793855  0.000000000 -0.008343498    -0.174892856  0.000000000  0.000155259
    -0.007814475  0.000000000 -8.802712371     0.000165769  0.000000000 -0.113601496

 POSITION                                       TOTAL-FORCE (eV/Angst)
 -----------------------------------------------------------------------------------
     -4.31517     -2.70624     -2.90410         0.003830     -0.000000      0.004291
     -1.28293      0.00000     -3.07847        -0.005392     -0.000000      0.003186
     -4.44267      0.00000     -5.73258         0.005392     -0.000000     -0.003186
     -1.41043     -2.70624     -5.90696        -0.003830     -0.000000     -0.004291
     -2.72778     -4.05014     -1.77110        -0.003387     -0.001141     -0.000184
     -2.86280     -1.36409     -4.40553         0.000000     -0.000071     -0.000000
     -2.99783     -1.36233     -7.03996         0.003387      0.001141      0.000184
     -5.64461     -1.37014     -7.37351        -0.001780     -0.000211      0.001071
     -0.08099     -4.04233     -1.43754         0.001780      0.000211     -0.001071
     -0.08099     -1.37014     -1.43754         0.001780     -0.000211     -0.001071
     -2.72778     -1.36233     -1.77110        -0.003387      0.001141     -0.000184
     -5.64461     -4.04233     -7.37351        -0.001780      0.000211      0.001071
     -2.99783     -4.05014     -7.03996         0.003387     -0.001141      0.000184
     -2.86280     -4.04838     -4.40553         0.000000      0.000071      0.000000
     -4.70557     -2.70624     -5.45088         0.000489     -0.000000     -0.002883
     -1.21843      0.00000     -5.70654         0.002094     -0.000000     -0.003053
     -1.02004     -2.70624     -3.36017        -0.000489     -0.000000      0.002883
     -4.50718      0.00000     -3.10452        -0.002094     -0.000000      0.003053
     -1.58888     -2.70624     -8.71920         0.000456     -0.000000      0.002218
     -4.14956      0.00000     -0.08622        -0.000145     -0.000000      0.000285
     -4.13673     -2.70624     -0.09186        -0.000456     -0.000000     -0.002218
     -1.57605      0.00000     -8.72484         0.000145     -0.000000     -0.000285
 -----------------------------------------------------------------------------------
    total drift:                               -0.000000     -0.000000     -0.000000
```

At a misfit of -1.5% the points were:

```
point 1
DAV:  14    -0.209191741399E+03    0.12930E-06   -0.15417E-06 15288   0.266E-02
   1 F= -.20919174E+03 E0= -.20919174E+03  d E =0.000000E+00
  in kB      20.21304    13.97585    -6.24492     0.00000     0.00000    -0.35330
  largest force 38.5 meV/Å
point 2
DAV:  12    -0.209192409200E+03   -0.30474E-06   -0.58311E-07 14168   0.191E-02
   1 F= -.20919241E+03 E0= -.20919241E+03  d E =0.000000E+00
  in kB      19.47397    14.74321    -5.82351     0.00000     0.00000     0.03034
  largest force 10.7 meV/Å
point 3
DAV:  10    -0.209192537631E+03   -0.70541E-06   -0.44780E-07 13532   0.132E-02
   1 F= -.20919254E+03 E0= -.20919254E+03  d E =0.000000E+00
  in kB      19.38388    14.39599    -6.23993     0.00000     0.00000    -0.02014
  largest force 5.0 meV/Å
```

The last point's cell, positions and forces are:

```
  volume of cell :      275.28
      direct lattice vectors                 reciprocal lattice vectors
     0.000000000 -5.496168200  0.000000000     0.000000000 -0.181944941  0.000000000
    -5.806224422 -0.000000000 -0.006703719    -0.172229098  0.000000000  0.000118681
    -0.005944358 -0.000000000 -8.626384731     0.000133842  0.000000000 -0.115923510

 POSITION                                       TOTAL-FORCE (eV/Angst)
 -----------------------------------------------------------------------------------
     -4.37708     -2.74808     -2.82025         0.001408      0.000000      0.001901
     -1.28988     -0.00000     -3.01177        -0.000969     -0.000000      0.000625
     -4.52229     -0.00000     -5.62132         0.000969      0.000000     -0.000625
     -1.43509     -2.74808     -5.81284        -0.001408     -0.000000     -0.001901
     -2.74433     -4.10597     -1.74209        -0.004813     -0.001347      0.000552
     -2.90608     -1.39047     -4.31654         0.000000      0.000583     -0.000000
     -3.06784     -1.39020     -6.89100         0.004813      0.001347     -0.000552
     -5.72120     -1.39213     -7.24778        -0.002321      0.001303     -0.000267
     -0.09097     -4.10404     -1.38531         0.002321     -0.001303      0.000267
     -0.09097     -1.39213     -1.38531         0.002321      0.001303      0.000267
     -2.74433     -1.39020     -1.74209        -0.004813      0.001347      0.000552
     -5.72120     -4.10404     -7.24778        -0.002321     -0.001303     -0.000267
     -3.06784     -4.10597     -6.89100         0.004813     -0.001347     -0.000552
     -2.90608     -4.10570     -4.31654         0.000000     -0.000583     -0.000000
     -4.79010     -2.74808     -5.33994         0.000519     -0.000000     -0.000816
     -1.24855     -0.00000     -5.61882         0.001142     -0.000000     -0.000679
     -1.02207     -2.74808     -3.29315        -0.000519      0.000000      0.000816
     -4.56362     -0.00000     -3.01427        -0.001142      0.000000      0.000679
     -1.62243     -2.74808     -8.52760        -0.000076     -0.000000     -0.000127
     -4.19982     -0.00000     -0.09731        -0.000274     -0.000000      0.001203
     -4.18974     -2.74808     -0.10549         0.000076     -0.000000      0.000127
     -1.61235     -0.00000     -8.53578         0.000274      0.000000     -0.001203
 -----------------------------------------------------------------------------------
    total drift:                               -0.000000     -0.000000     -0.000000
```

At a misfit of +1.5% the points were:

```
point 1
DAV:  12    -0.209175182172E+03   -0.78056E-07   -0.49510E-06 22416   0.253E-02
   1 F= -.20917518E+03 E0= -.20917518E+03  d E =0.000000E+00
  in kB     -34.33284   -26.15463    -2.63397     0.00000     0.00000     0.03476
  largest force 28.2 meV/Å
point 2
DAV:  14    -0.209176495377E+03   -0.61108E-06   -0.33782E-07 14056   0.146E-02
   1 F= -.20917650E+03 E0= -.20917650E+03  d E =0.000000E+00
  in kB     -36.89149   -30.30313    -6.76275     0.00000     0.00000     0.01631
  largest force 12.2 meV/Å
point 3
DAV:  11    -0.209176694981E+03   -0.52354E-07   -0.61735E-07 14144   0.215E-02
   1 F= -.20917669E+03 E0= -.20917669E+03  d E =0.000000E+00
  in kB     -36.78733   -29.76689    -6.67754     0.00000     0.00000    -0.11783
  largest force 4.9 meV/Å
```

The last point's cell, positions and forces are:

```
  volume of cell :      283.30
      direct lattice vectors                 reciprocal lattice vectors
    -0.000000000 -5.663564200  0.000000000     0.000000000 -0.176567258  0.000000000
    -5.983064028  0.000000000 -0.007805225    -0.167138650  0.000000000  0.000159302
    -0.007968421  0.000000000 -8.360422431     0.000156039 -0.000000000 -0.119611330

 POSITION                                       TOTAL-FORCE (eV/Angst)
 -----------------------------------------------------------------------------------
     -4.51420     -2.83178     -2.72524         0.000447     -0.000000      0.000920
     -1.35813      0.00000     -2.86948        -0.000913     -0.000000      0.001462
     -4.63290      0.00000     -5.49875         0.000913     -0.000000     -0.001462
     -1.47683     -2.83178     -5.64299        -0.000447     -0.000000     -0.000920
     -2.84708     -4.22552     -1.66751         0.004739      0.001273     -0.000193
     -2.99552     -1.44117     -4.18411         0.000000     -0.000189     -0.000000
     -3.14395     -1.43804     -6.70072        -0.004739     -0.001273      0.000193
     -5.91239     -1.42736     -7.03517         0.003732     -0.001499      0.000188
     -0.07864     -4.23620     -1.33306        -0.003732      0.001499     -0.000188
     -0.07864     -1.42736     -1.33306        -0.003732     -0.001499     -0.000188
     -2.84708     -1.43804     -1.66751         0.004739     -0.001273     -0.000193
     -5.91239     -4.23620     -7.03517         0.003732      0.001499      0.000188
     -3.14395     -4.22552     -6.70072        -0.004739      0.001273      0.000193
     -2.99552     -4.22239     -4.18411         0.000000      0.000189     -0.000000
     -4.91463     -2.83178     -5.21507        -0.000193     -0.000000      0.001932
     -1.27752      0.00000     -5.43336        -0.002049     -0.000000     -0.001117
     -1.07640     -2.83178     -3.15316         0.000193     -0.000000     -0.001932
     -4.71351      0.00000     -2.93487         0.002049     -0.000000      0.001117
     -1.66239     -2.83178     -8.27751         0.000638     -0.000000      0.004161
     -4.32923      0.00000     -0.08799        -0.000407     -0.000000     -0.003196
     -4.32864     -2.83178     -0.09071        -0.000638     -0.000000     -0.004161
     -1.66181      0.00000     -8.28024         0.000407     -0.000000      0.003196
 -----------------------------------------------------------------------------------
    total drift:                               -0.000000      0.000000      0.000000
```

At a misfit of +3.0% the points were:

```
point 1
DAV:  13    -0.208971574608E+03    0.19692E-07   -0.13632E-06 15136   0.548E-02
   1 F= -.20897157E+03 E0= -.20897157E+03  d E =0.000000E+00
  in kB     -55.55437   -39.55741     0.37680     0.00000     0.00000    -0.26014
  largest force 62.0 meV/Å
point 2
DAV:  15    -0.208974287046E+03   -0.47973E-06   -0.61951E-07 14552   0.213E-02
   1 F= -.20897429E+03 E0= -.20897429E+03  d E =0.000000E+00
  in kB     -61.33136   -48.28812    -7.44590     0.00000     0.00000    -0.02946
  largest force 67.6 meV/Å
point 3
DAV:  11    -0.208979127535E+03    0.98032E-06   -0.10578E-05 32176   0.519E-02
   1 F= -.20897913E+03 E0= -.20897913E+03  d E =0.000000E+00
  in kB     -61.60733   -47.45401    -7.62718     0.00000     0.00000     0.11271
  largest force 21.0 meV/Å
point 4
DAV:  11    -0.208979327152E+03   -0.26829E-06   -0.61858E-07 13640   0.825E-03
   1 F= -.20897933E+03 E0= -.20897933E+03  d E =0.000000E+00
  in kB     -60.17946   -45.88895    -5.24780     0.00000     0.00000    -0.07105
  largest force 4.5 meV/Å
point 5
DAV:  11    -0.208979396719E+03   -0.42718E-06   -0.36973E-07 12904   0.118E-02
   1 F= -.20897940E+03 E0= -.20897940E+03  d E =0.000000E+00
  in kB     -60.47034   -46.24186    -5.83408     0.00000     0.00000    -0.09823
  largest force 1.9 meV/Å
```

The last point's cell, positions and forces are:

```
  volume of cell :      287.32
      direct lattice vectors                 reciprocal lattice vectors
    -0.000000000 -5.747262200 -0.000000000     0.000000000 -0.173995890  0.000000000
    -6.071481419 -0.000000000 -0.009869854    -0.164704808  0.000000000  0.000220889
    -0.011042654 -0.000000000 -8.233916733     0.000197429  0.000000000 -0.121449149

 POSITION                                       TOTAL-FORCE (eV/Angst)
 -----------------------------------------------------------------------------------
     -4.59537     -2.87363     -2.69260        -0.000023     -0.000000     -0.000354
     -1.41507     -0.00000     -2.79237         0.000304     -0.000000     -0.001066
     -4.66745     -0.00000     -5.45141        -0.000304     -0.000000      0.001066
     -1.48715     -2.87363     -5.55119         0.000023     -0.000000      0.000354
     -2.92894     -4.28648     -1.61746        -0.000369      0.000219      0.001322
     -3.04126     -1.47480     -4.12189         0.000000     -0.000045      0.000000
     -3.15359     -1.46078     -6.62632         0.000369     -0.000219     -0.001322
     -6.02389     -1.43329     -6.92605        -0.000667     -0.000691      0.001615
     -0.05863     -4.31397     -1.31773         0.000667      0.000691     -0.001615
     -0.05863     -1.43329     -1.31773         0.000667     -0.000691     -0.001615
     -2.92894     -1.46078     -1.61746        -0.000369     -0.000219      0.001322
     -6.02389     -4.31397     -6.92605        -0.000667      0.000691      0.001615
     -3.15359     -4.28648     -6.62632         0.000369      0.000219     -0.001322
     -3.04126     -4.27246     -4.12189         0.000000      0.000045      0.000000
     -4.95593     -2.87363     -5.18136         0.000222     -0.000000      0.000306
     -1.28871     -0.00000     -5.32638         0.000823     -0.000000      0.000177
     -1.12660     -2.87363     -3.06243        -0.000222     -0.000000     -0.000306
     -4.79381     -0.00000     -2.91741        -0.000823     -0.000000     -0.000177
     -1.66539     -2.87363     -8.17678        -0.000304     -0.000000     -0.000890
     -4.40089     -0.00000     -0.06992         0.000478     -0.000000      0.000476
     -4.41713     -2.87363     -0.06701         0.000304     -0.000000      0.000890
     -1.68164     -0.00000     -8.17387        -0.000478     -0.000000     -0.000476
 -----------------------------------------------------------------------------------
    total drift:                                0.000000     -0.000000     -0.000000
```

The stress that the unstrained cell keeps does work on any strain, which would favour one sign. So the strain energy is the energy less V₀ σ₀:ε, where ε is the whole strain of the relaxed cell. Together, the points are:

| misfit (%) | energy (meV/atom) | strain energy (meV/atom) | from the elastic tensor (meV/atom) | mean tension in the plane (GPa) | strain along the normal (%) | space group |
| --- | --- | --- | --- | --- | --- | --- |
| -3.0 | 10.92 | 11.50 | 12.10 | -4.662 | 3.81 | P2/m |
| -1.5 | 2.67 | 2.97 | 3.03 | -2.432 | 1.73 | P2/m |
| 0.0 | 0.00 | 0.00 | 0.00 | 0.000 | 0.00 | P2/m |
| 1.5 | 3.39 | 3.08 | 3.03 | 2.601 | -1.41 | P2/m |
| 3.0 | 12.36 | 11.74 | 12.10 | 4.617 | -2.90 | P2/m |

The elastic tensor gives this plane a biaxial modulus M of 169.9 GPa, an energy of M e² per volume, and a strain along the normal of -1.03 e. The strain energies depart from that as the response stops being linear.

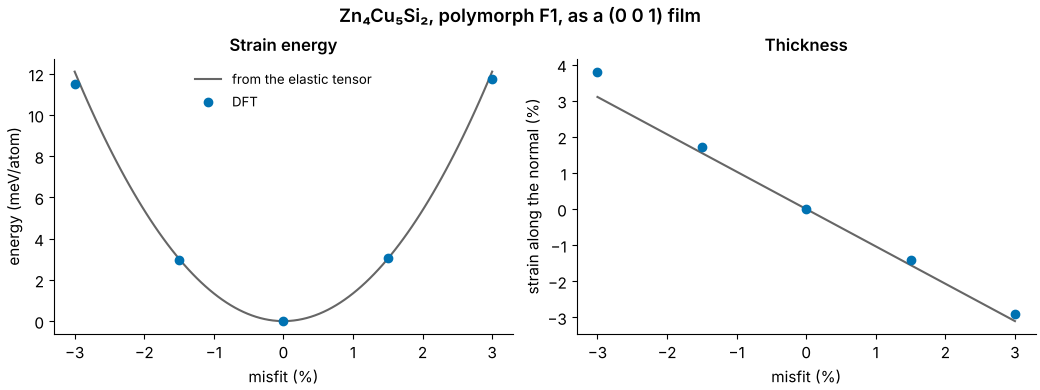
The strain energy of polymorph F1 when its (0 0 1) plane is stretched or squeezed equally in all directions (left), and its strain along the normal (right). The grey lines are what the elastic tensor predicts.

### How far to trust it

The error bars are those of the fits, and leave out the functional's error and the effect of temperature. These runs follow this polymorph alone, in its own cell and symmetry, so they would miss most transitions.
